# Local structure and the atoms' vibrations: BeXe5Cl12, polymorph S42

The nominal charges in BeXe5Cl12 are Be +2, Xe +2 and Cl -1.

The phonons here are calculated in the learned interatomic potential that was used for the structure search.

Total scattering and X-ray absorption fine structure see distances between atoms, blurred by vibration. Neighbours tend to move together, so the blur is less than their separate motions would give. For two atoms joined by the unit vector d, the mean square relative displacement is σ² = d·U₁·d + d·U₂·d − 2⟨(d·u₁)(d·u₂)⟩, where U is an atom's own mean square displacement and the last term is summed over all the phonons with their phases.

## Polymorph S42

The phonons are the learned potential's, from a supercell of 1188 atoms and a mesh of 16×6×6 wave vectors. Distances are those of its static structure, with no thermal expansion.

### Near contacts

Each row is a set of contacts that symmetry makes equal, in the first shell of its two elements. Two elements are listed if their shortest distance is within 1.25 times the larger of their nearest-neighbour distances. A shell ends at the widest gap in their distances that begins within 1.35 times the shortest. σ² is in Å². The last column is the share of the two atoms' separate motion at 300 K that their moving together removes.

| Pair | Length (Å) | In the primitive cell | σ² at 20 K | σ² at 100 K | σ² at 200 K | σ² at 300 K | σ² at 450 K | σ² at 600 K | Correlation |
| --- | --- | --- | --- | --- | --- | --- | --- | --- | --- |
| Be–Cl | 2.015 | 1 | 0.0044 | 0.0044 | 0.0047 | 0.0054 | 0.0067 | 0.0083 | 94% |
| Be–Cl | 2.015 | 1 | 0.0044 | 0.0044 | 0.0047 | 0.0054 | 0.0067 | 0.0083 | 94% |
| Be–Cl | 2.017 | 1 | 0.0044 | 0.0044 | 0.0047 | 0.0054 | 0.0068 | 0.0084 | 94% |
| Be–Cl | 2.017 | 1 | 0.0044 | 0.0044 | 0.0047 | 0.0054 | 0.0068 | 0.0084 | 93% |
| Be–Cl | 2.018 | 1 | 0.0044 | 0.0044 | 0.0047 | 0.0054 | 0.0068 | 0.0084 | 93% |
| Be–Cl | 2.019 | 1 | 0.0044 | 0.0044 | 0.0048 | 0.0054 | 0.0068 | 0.0084 | 94% |
| Be–Cl | 2.019 | 1 | 0.0044 | 0.0044 | 0.0048 | 0.0054 | 0.0068 | 0.0084 | 94% |
| Be–Cl | 2.021 | 1 | 0.0045 | 0.0045 | 0.0048 | 0.0055 | 0.0070 | 0.0086 | 94% |
| Cl–Cl | 1.988 | 1 | 0.0017 | 0.0017 | 0.0018 | 0.0019 | 0.0024 | 0.0029 | 98% |
| Cl–Cl | 1.991 | 1 | 0.0017 | 0.0017 | 0.0018 | 0.0020 | 0.0024 | 0.0030 | 99% |
| Cl–Cl | 1.991 | 1 | 0.0017 | 0.0017 | 0.0018 | 0.0020 | 0.0024 | 0.0030 | 99% |
| Cl–Cl | 1.991 | 1 | 0.0017 | 0.0017 | 0.0018 | 0.0020 | 0.0024 | 0.0029 | 99% |
| Cl–Cl | 1.992 | 1 | 0.0017 | 0.0017 | 0.0018 | 0.0020 | 0.0024 | 0.0030 | 99% |
| Cl–Cl | 1.992 | 1 | 0.0017 | 0.0017 | 0.0018 | 0.0020 | 0.0024 | 0.0030 | 99% |
| Cl–Cl | 1.992 | 1 | 0.0017 | 0.0017 | 0.0018 | 0.0020 | 0.0024 | 0.0030 | 99% |
| Cl–Cl | 1.992 | 1 | 0.0017 | 0.0017 | 0.0018 | 0.0020 | 0.0025 | 0.0030 | 99% |
| Cl–Cl | 1.993 | 1 | 0.0017 | 0.0017 | 0.0018 | 0.0020 | 0.0025 | 0.0030 | 99% |
| Cl–Cl | 1.993 | 1 | 0.0017 | 0.0017 | 0.0018 | 0.0020 | 0.0025 | 0.0030 | 99% |
| Xe–Cl | 3.428 | 1 | 0.0068 | 0.0167 | 0.0317 | 0.0471 | 0.0702 | 0.0934 | 72% |
| Xe–Xe | 4.092 | 1 | 0.0076 | 0.0255 | 0.0501 | 0.0748 | 0.1121 | 0.1494 | 65% |
| Xe–Xe | 4.135 | 1 | 0.0080 | 0.0271 | 0.0532 | 0.0795 | 0.1192 | 0.1588 | 67% |
| Xe–Xe | 4.145 | 1 | 0.0082 | 0.0281 | 0.0552 | 0.0826 | 0.1238 | 0.1649 | 69% |
| Xe–Xe | 4.156 | 1 | 0.0087 | 0.0305 | 0.0601 | 0.0898 | 0.1346 | 0.1794 | 71% |
| Xe–Xe | 4.158 | 1 | 0.0085 | 0.0294 | 0.0579 | 0.0866 | 0.1297 | 0.1728 | 70% |
| Xe–Xe | 4.172 | 1 | 0.0094 | 0.0340 | 0.0670 | 0.1003 | 0.1502 | 0.2002 | 69% |
| Xe–Xe | 4.176 | 1 | 0.0093 | 0.0335 | 0.0662 | 0.0990 | 0.1483 | 0.1977 | 71% |
| Xe–Xe | 4.194 | 1 | 0.0090 | 0.0321 | 0.0633 | 0.0947 | 0.1418 | 0.1890 | 66% |
| Xe–Xe | 4.195 | 1 | 0.0089 | 0.0316 | 0.0623 | 0.0932 | 0.1397 | 0.1862 | 65% |
| Xe–Xe | 4.216 | 1 | 0.0091 | 0.0324 | 0.0638 | 0.0955 | 0.1431 | 0.1907 | 56% |
| Xe–Xe | 4.222 | 1 | 0.0096 | 0.0349 | 0.0689 | 0.1031 | 0.1545 | 0.2059 | 67% |
| Xe–Xe | 4.222 | 1 | 0.0102 | 0.0380 | 0.0750 | 0.1123 | 0.1683 | 0.2243 | 69% |
| Xe–Xe | 4.231 | 1 | 0.0097 | 0.0351 | 0.0693 | 0.1037 | 0.1554 | 0.2072 | 54% |
| Xe–Xe | 4.238 | 1 | 0.0114 | 0.0435 | 0.0860 | 0.1288 | 0.1930 | 0.2573 | 68% |
| Xe–Xe | 4.291 | 1 | 0.0112 | 0.0426 | 0.0844 | 0.1263 | 0.1893 | 0.2523 | 57% |
| Xe–Xe | 4.299 | 1 | 0.0130 | 0.0514 | 0.1018 | 0.1525 | 0.2285 | 0.3046 | 69% |
| Xe–Xe | 4.321 | 1 | 0.0124 | 0.0486 | 0.0962 | 0.1441 | 0.2160 | 0.2879 | 45% |
| Xe–Xe | 4.353 | 1 | 0.0139 | 0.0560 | 0.1111 | 0.1664 | 0.2495 | 0.3326 | 61% |
| Xe–Xe | 4.384 | 1 | 0.0139 | 0.0558 | 0.1107 | 0.1659 | 0.2486 | 0.3314 | 41% |
| Xe–Xe | 4.386 | 1 | 0.0128 | 0.0506 | 0.1002 | 0.1501 | 0.2250 | 0.2999 | 30% |
| Xe–Xe | 4.387 | 1 | 0.0138 | 0.0560 | 0.1111 | 0.1663 | 0.2493 | 0.3324 | 22% |
| Xe–Xe | 4.887 | 1 | 0.0207 | 0.0902 | 0.1795 | 0.2689 | 0.4033 | 0.5376 | −5% |
| Xe–Xe | 5.058 | 1 | 0.0218 | 0.0956 | 0.1904 | 0.2853 | 0.4278 | 0.5703 | −13% |
| Xe–Xe | 5.157 | 1 | 0.0181 | 0.0768 | 0.1527 | 0.2287 | 0.3429 | 0.4571 | 6% |
| Xe–Xe | 5.157 | 1 | 0.0236 | 0.1046 | 0.2083 | 0.3122 | 0.4682 | 0.6242 | −3% |
| Xe–Xe | 5.157 | 1 | 0.0201 | 0.0873 | 0.1738 | 0.2604 | 0.3904 | 0.5205 | 0% |
| Xe–Xe | 5.157 | 1 | 0.0267 | 0.1199 | 0.2388 | 0.3580 | 0.5368 | 0.7156 | −4% |
| Xe–Xe | 5.157 | 1 | 0.0408 | 0.1905 | 0.3802 | 0.5700 | 0.8548 | 1.1397 | −25% |
| Xe–Xe | 5.157 | 1 | 0.0290 | 0.1316 | 0.2624 | 0.3933 | 0.5898 | 0.7863 | −18% |
| Xe–Xe | 5.157 | 1 | 0.0245 | 0.1088 | 0.2166 | 0.3247 | 0.4869 | 0.6491 | 0% |
| Xe–Xe | 5.157 | 1 | 0.0278 | 0.1255 | 0.2501 | 0.3748 | 0.5621 | 0.7494 | −1% |
| Xe–Xe | 5.157 | 1 | 0.0655 | 0.3137 | 0.6265 | 0.9395 | 1.4090 | 1.8786 | −24% |
| Xe–Xe | 5.157 | 1 | 0.0239 | 0.1059 | 0.2108 | 0.3160 | 0.4738 | 0.6316 | −5% |

Where a shell is narrow, a measurement sees its thermal σ² and the static variance of its lengths added together. By kind, and split at any gap of over 0.2 Å, these are:

| Pair | Contacts in the primitive cell | Mean length (Å) | Static variance (Å²) | Thermal σ² at 20 K (Å²) | At 300 K | Range of lengths (Å) | Range of σ² at 300 K |
| --- | --- | --- | --- | --- | --- | --- | --- |
| Be–Cl | 8 | 2.018 | 0.0000 | 0.0044 | 0.0054 | 2.015 to 2.021 | 0.0054 to 0.0055 |
| Cl–Cl | 10 | 1.991 | 0.0000 | 0.0017 | 0.0020 | 1.988 to 1.993 | 0.0019 to 0.0020 |
| Xe–Cl | 1 | 3.428 | 0.0000 | 0.0068 | 0.0471 | 3.428 to 3.428 | 0.0471 to 0.0471 |
| Xe–Xe from 4.09 Å | 21 | 4.237 | 0.0076 | 0.0104 | 0.1150 | 4.092 to 4.387 | 0.0748 to 0.1664 |
| Xe–Xe from 4.89 Å | 12 | 5.126 | 0.0059 | 0.0286 | 0.3860 | 4.887 to 5.157 | 0.2287 to 0.9395 |

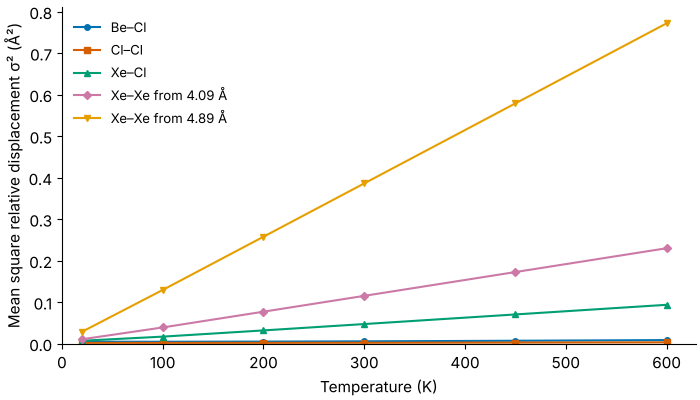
The mean σ² of each kind of near contact in S42. A stiff bond has a small value that rises slowly.

### Pair distribution

Every pair within 13.5 Å adds a Gaussian of variance σ² at its distance. With ρᵢⱼ(r) the pairs of two elements per Å and per atom, each counted from both of its atoms, ρ the atoms per Å³ and w an element's weight, G(r) = Σ wᵢ·wⱼ·ρᵢⱼ(r)/(⟨w⟩²·r) − 4πr·ρ. Here ρ = 1/36.635. For X-rays w is taken as the atomic number, and for neutrons it is the natural element's scattering length in pymatgen's table. At 300 K, in 1/Å²:

| r (Å) | X-rays | neutrons |
| --- | --- | --- |
| 1.20 | −0.41 | −0.41 |
| 1.30 | −0.45 | −0.45 |
| 1.40 | −0.48 | −0.48 |
| 1.50 | −0.51 | −0.51 |
| 1.60 | −0.55 | −0.55 |
| 1.70 | −0.58 | −0.58 |
| 1.80 | −0.62 | −0.60 |
| 1.90 | −0.49 | 0.18 |
| 2.00 | 0.43 | 3.96 |
| 2.10 | −0.61 | 0.13 |
| 2.20 | −0.75 | −0.69 |
| 2.30 | −0.79 | −0.78 |
| 2.40 | −0.82 | −0.78 |
| 2.50 | −0.84 | −0.71 |
| 2.60 | −0.87 | −0.69 |
| 2.70 | −0.89 | −0.77 |
| 2.80 | −0.90 | −0.80 |
| 2.90 | −0.88 | −0.74 |
| 3.00 | −0.81 | −0.53 |
| 3.10 | −0.67 | −0.18 |
| 3.20 | −0.54 | 0.01 |
| 3.30 | −0.29 | 0.45 |
| 3.40 | −0.01 | 0.83 |
| 3.50 | 0.22 | 0.82 |
| 3.60 | 0.49 | 0.76 |
| 3.70 | 0.84 | 0.80 |
| 3.80 | 1.18 | 0.84 |
| 3.90 | 1.47 | 0.83 |
| 4.00 | 1.64 | 0.83 |
| 4.10 | 1.66 | 0.81 |
| 4.20 | 1.52 | 0.64 |
| 4.30 | 1.24 | 0.30 |
| 4.40 | 0.90 | 0.00 |
| 4.50 | 0.54 | −0.18 |
| 4.60 | 0.23 | −0.27 |
| 4.70 | −0.02 | −0.30 |
| 4.80 | −0.20 | −0.27 |
| 4.90 | −0.30 | −0.19 |
| 5.00 | −0.34 | −0.07 |
| 5.10 | −0.35 | 0.06 |
| 5.20 | −0.35 | 0.12 |
| 5.30 | −0.35 | 0.09 |
| 5.40 | −0.37 | 0.01 |
| 5.50 | −0.41 | −0.08 |
| 5.60 | −0.48 | −0.17 |
| 5.70 | −0.54 | −0.25 |
| 5.80 | −0.59 | −0.28 |
| 5.90 | −0.59 | −0.25 |
| 6.00 | −0.56 | −0.21 |
| 6.10 | −0.53 | −0.23 |
| 6.20 | −0.46 | −0.26 |
| 6.30 | −0.37 | −0.23 |
| 6.40 | −0.25 | −0.13 |
| 6.50 | −0.12 | 0.01 |
| 6.60 | 0.00 | 0.13 |
| 6.70 | 0.10 | 0.19 |
| 6.80 | 0.18 | 0.19 |
| 6.90 | 0.24 | 0.19 |
| 7.00 | 0.28 | 0.20 |
| 7.10 | 0.31 | 0.23 |
| 7.20 | 0.34 | 0.24 |
| 7.30 | 0.35 | 0.25 |
| 7.40 | 0.36 | 0.24 |
| 7.50 | 0.36 | 0.23 |
| 7.60 | 0.37 | 0.22 |
| 7.70 | 0.37 | 0.22 |
| 7.80 | 0.38 | 0.21 |
| 7.90 | 0.38 | 0.19 |
| 8.00 | 0.37 | 0.15 |

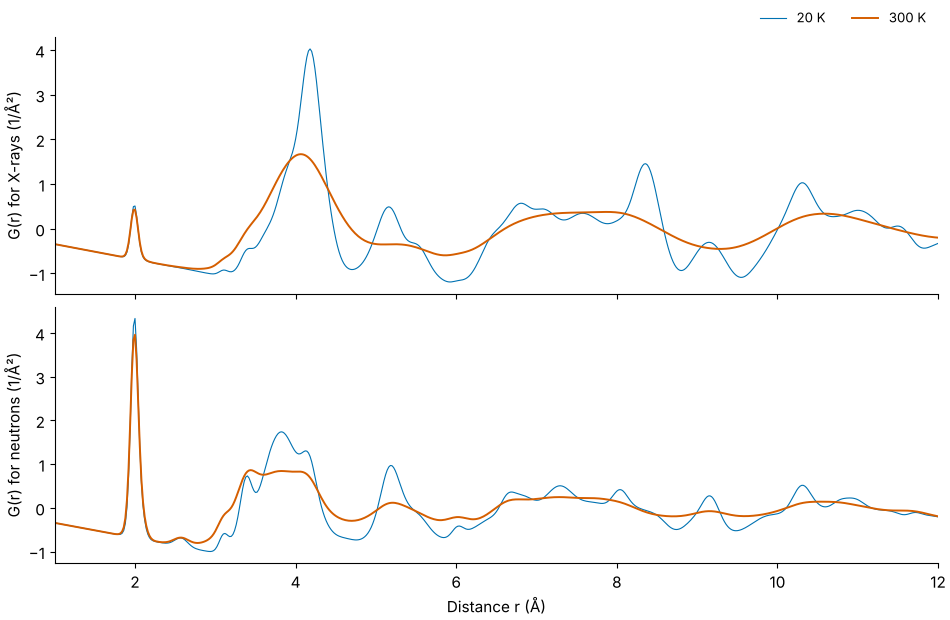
The reduced pair distribution function of S42 at 20 and 300 K, weighted for X-rays and for neutrons. The peaks' widths come from harmonic vibration alone, with no instrument's blur.

### Kinetic energies and isotopes

An atom's kinetic energy K is half of its share of every mode's energy, and its mean force constant is its mass times its mean square angular frequency. K exceeds the classical 3kT/2 by an amount that, when hot, goes as the force constant over the mass, so among one element's sites the stiffest draws the heavy isotopes most. Modes too soft to count elsewhere are given their classical energy here. For a nominal isotope one unit heavier than the element's mean mass m, whether or not it has one, ln β = (K/kT − 3/2)/(m + 1), to first order in the mass. For the first site below at 300 K that is (58.385/25.852 − 1.5)/(9.01 + 1) = 75.75×10⁻³. Between two phases at equilibrium the difference of their 1000 ln β is the vibrational part of the fractionation, per thousand. In the heaviest elements the nucleus's size matters more.

| Element | Atoms | Nearest neighbour (Å) | K at 20 K (meV) | K at 300 K | K at 600 K | Force constant (N/m) | 1000 ln β at 300 K | At 600 K |
| --- | --- | --- | --- | --- | --- | --- | --- | --- |
| Be | 1 | 2.015 | 48.194 | 58.385 | 88.283 | 159 | 75.75 | 20.72 |
| Be | 1 | 2.015 | 48.281 | 58.449 | 88.321 | 159 | 76.00 | 20.79 |
| Cl | 1 | 2.015 | 17.618 | 42.569 | 79.538 | 113 | 4.02 | 1.05 |
| Cl | 1 | 2.018 | 17.647 | 42.579 | 79.542 | 113 | 4.03 | 1.05 |
| Cl | 1 | 2.015 | 17.537 | 42.568 | 79.538 | 113 | 4.02 | 1.05 |
| Cl | 1 | 2.019 | 17.476 | 42.505 | 79.502 | 111 | 3.96 | 1.03 |
| Cl | 1 | 1.992 | 13.759 | 42.468 | 79.538 | 114 | 3.92 | 1.05 |
| Cl | 1 | 1.992 | 12.937 | 42.367 | 79.487 | 112 | 3.81 | 1.02 |
| Cl | 1 | 1.991 | 13.901 | 42.529 | 79.572 | 116 | 3.98 | 1.07 |
| Cl | 1 | 1.991 | 12.567 | 42.367 | 79.490 | 112 | 3.81 | 1.03 |
| Cl | 1 | 1.991 | 12.352 | 42.322 | 79.466 | 110 | 3.76 | 1.01 |
| Cl | 1 | 1.993 | 13.242 | 42.379 | 79.491 | 112 | 3.82 | 1.03 |
| Cl | 1 | 1.993 | 12.586 | 42.316 | 79.460 | 110 | 3.75 | 1.01 |
| Cl | 1 | 1.992 | 12.821 | 42.368 | 79.489 | 112 | 3.81 | 1.03 |
| Cl | 1 | 1.992 | 13.045 | 42.411 | 79.511 | 113 | 3.86 | 1.04 |
| Cl | 1 | 1.993 | 13.494 | 42.413 | 79.509 | 113 | 3.86 | 1.04 |
| Cl | 1 | 1.993 | 12.884 | 42.345 | 79.474 | 111 | 3.78 | 1.02 |
| Cl | 1 | 1.991 | 12.657 | 42.358 | 79.484 | 111 | 3.80 | 1.02 |
| Cl | 1 | 1.992 | 13.249 | 42.400 | 79.503 | 112 | 3.84 | 1.03 |
| Cl | 1 | 1.992 | 13.159 | 42.397 | 79.502 | 112 | 3.84 | 1.03 |
| Cl | 1 | 1.992 | 13.978 | 42.450 | 79.525 | 114 | 3.90 | 1.04 |
| Cl | 1 | 1.992 | 13.287 | 42.388 | 79.495 | 112 | 3.83 | 1.03 |
| Cl | 1 | 1.991 | 13.436 | 42.472 | 79.544 | 115 | 3.92 | 1.05 |
| Cl | 1 | 1.991 | 12.619 | 42.370 | 79.492 | 112 | 3.81 | 1.03 |
| Cl | 1 | 1.988 | 13.679 | 42.520 | 79.571 | 116 | 3.97 | 1.07 |
| Cl | 1 | 1.988 | 13.187 | 42.468 | 79.545 | 115 | 3.92 | 1.06 |
| Xe | 1 | 3.720 | 3.829 | 38.876 | 77.605 | 10 | 0.03 | 0.01 |
| Xe | 1 | 4.135 | 3.716 | 38.863 | 77.599 | 9 | 0.02 | 0.01 |
| Xe | 1 | 3.565 | 3.829 | 38.876 | 77.605 | 10 | 0.03 | 0.01 |
| Xe | 1 | 3.554 | 3.692 | 38.866 | 77.600 | 9 | 0.03 | 0.01 |
| Xe | 1 | 3.678 | 3.654 | 38.859 | 77.597 | 8 | 0.02 | 0.01 |
| Xe | 1 | 3.851 | 3.759 | 38.869 | 77.602 | 9 | 0.03 | 0.01 |
| Xe | 1 | 3.428 | 3.965 | 38.890 | 77.612 | 12 | 0.03 | 0.01 |
| Xe | 1 | 3.672 | 3.658 | 38.861 | 77.597 | 9 | 0.02 | 0.01 |
| Xe | 1 | 3.887 | 3.426 | 38.841 | 77.588 | 7 | 0.02 | 0.00 |
| Xe | 1 | 3.594 | 3.796 | 38.873 | 77.604 | 10 | 0.03 | 0.01 |

## Limits

As a test, six supercells were drawn from the harmonic phonons' own distribution of displacements, with zero-point motion. This is the rms force that the harmonic constants miss in them, as a share of the whole, at the first of 100, 300 and 600 K where it passes 40%. The test's supercell is smaller than the phonons', and has harmonic constants of its own. A large share need not shift an element's mean frequency much.

| T (K) | All atoms of S42 | Be | Cl | Xe |
| --- | --- | --- | --- | --- |
| 100 | 68% | 22% | 71% | 44% |

The motion is harmonic, so the peaks are symmetric. These values have no error bar of their own. For these phonons DFT's structure of S42 was relaxed afresh in the learned potential, which changed it by 2.8% in volume and up to 0.41 Å in an atom's place. The phonons are those of the result, which can differ from the search's structure too. With the force constants interpolated between the supercell's own wave vectors, S42 has imaginary modes down to 0.01i THz, which are left out of any sum that meets them. They may be artefacts of that interpolation. In S42 68% of the rms force at 100 K isn't harmonic, so its values at that temperature and above are rough. No separate long-range electric term is added to the phonons, so the splitting of longitudinal from transverse optical modes is missing at Γ and rough near it. The Xe–Cl shell has no clear end, as the next distance after 3.428 Å is 3.554 Å. A shell ends at the widest gap in its distances that begins within 1.35 times the shortest. For loose contacts a small change of structure can move that end far, so their counts and means can't be compared between polymorphs. The Xe–Cl contacts stop at 3.428 Å, and the next is at 3.554 Å. The Xe–Xe contacts stop at 5.157 Å, and the next is at 5.670 Å.
